# The statistical mechanics of MgAlAt5

The nominal charges in MgAlAt5 are Mg +2, Al +3 and At -1. This works out the orderings within each of its polymorphs, which polymorph is lowest at each temperature, and whether it would split into other compounds. These energies come from the open learned potential PET-MAD (pet-mad-s v1.6.0), an open potential that learned r²SCAN, not from DFT, and are for static structures at zero pressure. Heights are in meV per atom above the lowest state that the search found. A structure is given by its space group, its conventional cell in Å and degrees, and one atom of each site, with its Wyckoff position and fractional coordinates. Wave vectors and meshes refer to the primitive cell that was calculated, which isn't always the one printed. An atom's neighbours are those within 1.2 times the distance of its nearest, with each distance scaled by the two atoms' covalent radii, and any within the sum of those radii.

## Exchanges

The energy in eV to exchange two atoms and relax, from the cheapest to the dearest exchange tried:
In S1, in a cell of 28 atoms: Mg with Al, 1.15 to 1.16.
In S2, in a cell of 28 atoms: Mg with Al, 0.29 to 0.98.
In S3, in a cell of 28 atoms: Mg with Al, 1.15 to 1.20.
In S4, in a cell of 28 atoms: Mg with Al, 1.14 to 1.19.
In S5, in a cell of 28 atoms: Mg with Al, 1.15 to 1.20.
In S6, in a cell of 28 atoms: Mg with Al, 0.42 to 0.88.
In S7, in a cell of 28 atoms: Mg with Al, 0.37 to 0.90.

## Framework F1

Framework F1 was taken from state S2. In its cell of 28 atoms, Mg and Al share sites, which gives 70 arrangements. With the shared sites taken as alike it has space group Pc, and 2 symmetry operations map the cell on itself. Symmetry leaves 38 distinct ones, and all were relaxed. In 1 the atoms left the framework as they relaxed.

At 300 K, kT = 0.02585 eV. For F1, the 10 largest terms g exp(−ΔE/kT), with ΔE in eV for the cell of 28 atoms above its lowest ordering, and g the number of arrangements that an ordering stands for:
1 × exp(−0.0000/0.02585) = 1
2 × exp(−0.3025/0.02585) = 1.66e-05
1 × exp(−0.3024/0.02585) = 8.325e-06
2 × exp(−0.3999/0.02585) = 3.833e-07
2 × exp(−0.5937/0.02585) = 2.124e-10
2 × exp(−0.6045/0.02585) = 1.4e-10
2 × exp(−0.7059/0.02585) = 2.769e-12
2 × exp(−0.7467/0.02585) = 5.72e-13
2 × exp(−0.8059/0.02585) = 5.782e-14
2 × exp(−0.8410/0.02585) = 1.49e-14
The other 28 orderings add 6.661e-16.
Z = 1, so F = −kT ln Z = 0.0000 eV for the cell, or 0.00 meV/atom. The mean ΔE is 0.0000 eV, so S = ln Z + ⟨ΔE⟩/kT = 0.000 + 0.000 = 0.000 k for the cell, against ln 70 = 4.248 k for a random arrangement.

At 900 K, kT = 0.07756 eV. For F1, the 10 largest terms g exp(−ΔE/kT), with ΔE in eV for the cell of 28 atoms above its lowest ordering, and g the number of arrangements that an ordering stands for:
1 × exp(−0.0000/0.07756) = 1
2 × exp(−0.3025/0.07756) = 0.04049
1 × exp(−0.3024/0.07756) = 0.02027
2 × exp(−0.3999/0.07756) = 0.01153
2 × exp(−0.5937/0.07756) = 0.0009471
2 × exp(−0.6045/0.07756) = 0.0008242
2 × exp(−0.7059/0.07756) = 0.0002229
2 × exp(−0.7467/0.07756) = 0.0001318
2 × exp(−0.8059/0.07756) = 6.138e-05
2 × exp(−0.8410/0.07756) = 3.906e-05
The other 28 orderings add 3.214e-05.
Z = 1.075, so F = −kT ln Z = -0.0056 eV for the cell, or -0.20 meV/atom. The mean ΔE is 0.0227 eV, so S = ln Z + ⟨ΔE⟩/kT = 0.072 + 0.293 = 0.365 k for the cell, against ln 70 = 4.248 k for a random arrangement.

For F1 against temperature: the mean energy and the free energy of the arrangements (meV/atom above the lowest state, without vibrations), their entropy and heat capacity (k per atom), the lowest ordering's share, and the Warren–Cowley parameters of nearest shared sites (Mg-Al), which are negative where unlike neighbours are commoner than by chance. Where the atoms' sizes differ much, that shell can miss the longer bonds, and since the parameters are normalised by the overall composition they can then pass their usual bounds. An ordering's symmetry copies count as arrangements here. A random arrangement's entropy is 0.152 k per atom.
100 K: E +0.3, F +0.3, S 0.000, C 0.000, lowest 100%, α -0.20
200 K: E +0.3, F +0.3, S 0.000, C 0.000, lowest 100%, α -0.20
300 K: E +0.3, F +0.3, S 0.000, C 0.000, lowest 100%, α -0.20
450 K: E +0.3, F +0.3, S 0.000, C 0.003, lowest 100%, α -0.20
600 K: E +0.4, F +0.3, S 0.002, C 0.012, lowest 99%, α -0.20
750 K: E +0.6, F +0.2, S 0.007, C 0.027, lowest 97%, α -0.21
900 K: E +1.1, F +0.1, S 0.013, C 0.043, lowest 93%, α -0.23
1050 K: E +1.7, F -0.1, S 0.021, C 0.057, lowest 88%, α -0.25
1200 K: E +2.5, F -0.5, S 0.029, C 0.067, lowest 82%, α -0.27
1500 K: E +4.5, F -1.4, S 0.046, C 0.080, lowest 69%, α -0.30
1800 K: E +6.6, F -2.8, S 0.061, C 0.085, lowest 57%, α -0.33

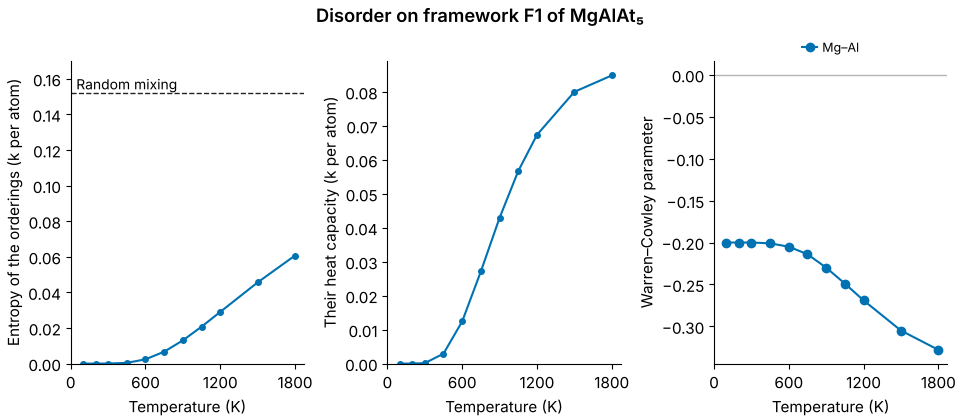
The orderings of framework F1 in equilibrium, without vibrations. Their entropy is 0.000 k per atom at 300 K and 0.013 at 900 K, against 0.152 for random mixing. A negative Warren–Cowley parameter means that unlike neighbours are commoner than by chance.

The lowest ordering of F1:
P1; a 7.738, b 11.436, c 14.978, α 111.4, β 90.1, γ 90.0
Mg 0.593 0.152 0.519
Mg 0.408 0.151 0.019
Mg 0.758 0.821 0.462
Mg 0.243 0.820 0.962
Al 0.592 0.355 0.320
Al 0.407 0.355 0.820
Al 0.072 0.686 0.705
Al 0.928 0.686 0.205
At 0.929 0.061 0.467
At 0.071 0.060 0.967
At 0.430 0.952 0.555
At 0.570 0.952 0.055
At 0.567 0.572 0.469
At 0.432 0.573 0.969
At 0.596 0.391 0.679
At 0.401 0.390 0.179
At 0.898 0.267 0.266
At 0.101 0.266 0.766
At 0.605 0.188 0.865
At 0.394 0.188 0.366
At 0.907 0.869 0.668
At 0.931 0.471 0.063
At 0.073 0.669 0.363
At 0.926 0.668 0.863
At 0.066 0.471 0.562
At 0.093 0.869 0.168
At 0.604 0.766 0.260
At 0.396 0.767 0.760
Mg has 4 or 6 At at 2.81–3.24 Å; Al has 4 At at 2.59–2.72 Å.
Volume 44.08 Å³/atom. Energy +0.3 meV/atom.

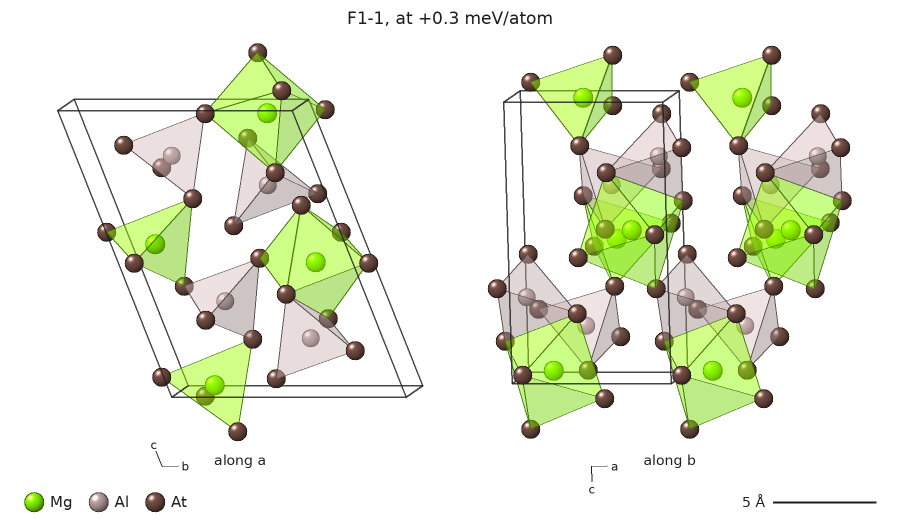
F1-1, at +0.3 meV/atom, seen along a (left) and along b (right), with its conventional cell outlined. Polyhedra are drawn round Mg and Al.

The special quasirandom structure of F1, relaxed:
P1; a 7.747, b 11.376, c 14.879, α 68.6, β 89.5, γ 89.5
Mg 0.606 0.843 0.028
Mg 0.764 0.167 0.969
Mg 0.368 0.630 0.312
Mg 0.071 0.322 0.191
Al 0.411 0.853 0.516
Al 0.244 0.201 0.455
Al 0.594 0.652 0.821
Al 0.930 0.314 0.705
At 0.094 0.948 0.467
At 0.935 0.940 0.958
At 0.563 0.031 0.561
At 0.425 0.045 0.054
At 0.426 0.398 0.480
At 0.563 0.429 0.962
At 0.393 0.631 0.670
At 0.613 0.601 0.180
At 0.057 0.748 0.276
At 0.895 0.739 0.755
At 0.404 0.823 0.864
At 0.591 0.810 0.379
At 0.098 0.131 0.656
At 0.079 0.552 0.049
At 0.939 0.320 0.378
At 0.082 0.332 0.859
At 0.929 0.529 0.560
At 0.886 0.123 0.167
At 0.407 0.223 0.282
At 0.610 0.229 0.761
Mg has 4 or 6 At at 2.70–3.32 Å; Al has 4 or 6 At at 2.59–3.18 Å.
Volume 43.59 Å³/atom. Energy +44.6 meV/atom.

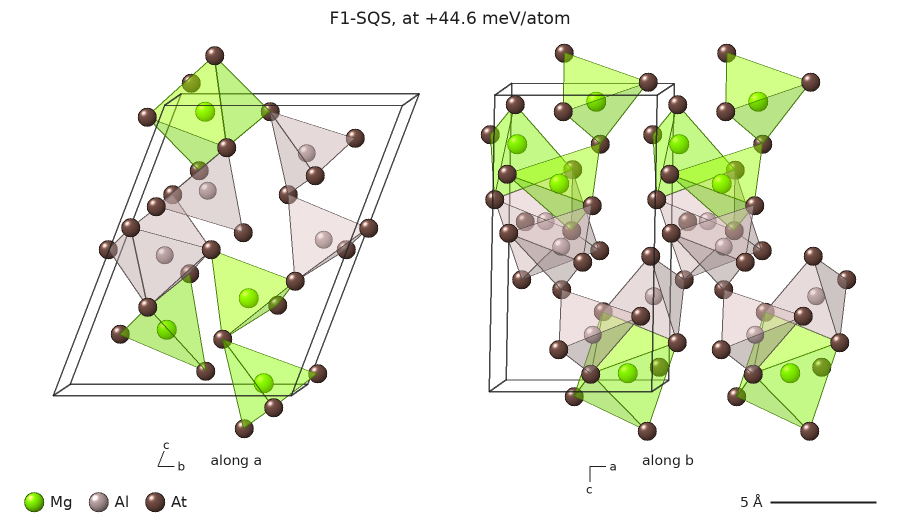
F1-SQS, at +44.6 meV/atom, seen along a (left) and along b (right), with its conventional cell outlined. Polyhedra are drawn round Mg and Al.

## Framework F2

Framework F2 was taken from state S6. In its cell of 28 atoms, Mg and Al share sites, which gives 70 arrangements. With the shared sites taken as alike it has space group P21/c, and 4 symmetry operations map the cell on itself. Symmetry leaves 22 distinct ones, and all were relaxed.

At 300 K, kT = 0.02585 eV. For F2, the 10 largest terms g exp(−ΔE/kT), with ΔE in eV for the cell of 28 atoms above its lowest ordering, and g the number of arrangements that an ordering stands for:
1 × exp(−0.0000/0.02585) = 1
4 × exp(−0.4068/0.02585) = 5.854e-07
2 × exp(−0.6527/0.02585) = 2.165e-11
4 × exp(−0.7218/0.02585) = 3e-12
4 × exp(−0.7390/0.02585) = 1.541e-12
4 × exp(−0.8701/0.02585) = 9.671e-15
2 × exp(−0.9288/0.02585) = 4.99e-16
4 × exp(−0.9867/0.02585) = 1.06e-16
4 × exp(−1.1233/0.02585) = 5.393e-19
2 × exp(−1.1187/0.02585) = 3.217e-19
The other 12 orderings add 0.
Z = 1, so F = −kT ln Z = 0.0000 eV for the cell, or 0.00 meV/atom. The mean ΔE is 0.0000 eV, so S = ln Z + ⟨ΔE⟩/kT = 0.000 + 0.000 = 0.000 k for the cell, against ln 70 = 4.248 k for a random arrangement.

At 900 K, kT = 0.07756 eV. For F2, the 10 largest terms g exp(−ΔE/kT), with ΔE in eV for the cell of 28 atoms above its lowest ordering, and g the number of arrangements that an ordering stands for:
1 × exp(−0.0000/0.07756) = 1
4 × exp(−0.4068/0.07756) = 0.02108
2 × exp(−0.6527/0.07756) = 0.0004425
4 × exp(−0.7218/0.07756) = 0.0003634
4 × exp(−0.7390/0.07756) = 0.0002911
4 × exp(−0.8701/0.07756) = 5.369e-05
2 × exp(−0.9288/0.07756) = 1.259e-05
4 × exp(−0.9867/0.07756) = 1.193e-05
4 × exp(−1.1233/0.07756) = 2.051e-06
4 × exp(−1.1494/0.07756) = 1.465e-06
The other 12 orderings add 2.67e-06.
Z = 1.022, so F = −kT ln Z = -0.0017 eV for the cell, or -0.06 meV/atom. The mean ΔE is 0.0092 eV, so S = ln Z + ⟨ΔE⟩/kT = 0.022 + 0.119 = 0.141 k for the cell, against ln 70 = 4.248 k for a random arrangement.

For F2 against temperature: the mean energy and the free energy of the arrangements (meV/atom above the lowest state, without vibrations), their entropy and heat capacity (k per atom), the lowest ordering's share, and the Warren–Cowley parameters of nearest shared sites (Mg-Al), which are negative where unlike neighbours are commoner than by chance. Where the atoms' sizes differ much, that shell can miss the longer bonds, and since the parameters are normalised by the overall composition they can then pass their usual bounds. An ordering's symmetry copies count as arrangements here. A random arrangement's entropy is 0.152 k per atom.
100 K: E +4.0, F +4.0, S 0.000, C 0.000, lowest 100%, α -0.33
200 K: E +4.0, F +4.0, S 0.000, C 0.000, lowest 100%, α -0.33
300 K: E +4.0, F +4.0, S 0.000, C 0.000, lowest 100%, α -0.33
450 K: E +4.0, F +4.0, S 0.000, C 0.000, lowest 100%, α -0.33
600 K: E +4.0, F +4.0, S 0.000, C 0.003, lowest 100%, α -0.33
750 K: E +4.1, F +4.0, S 0.002, C 0.011, lowest 99%, α -0.34
900 K: E +4.3, F +4.0, S 0.005, C 0.023, lowest 98%, α -0.34
1050 K: E +4.7, F +3.9, S 0.010, C 0.039, lowest 95%, α -0.35
1200 K: E +5.4, F +3.7, S 0.016, C 0.056, lowest 92%, α -0.36
1500 K: E +7.2, F +3.1, S 0.032, C 0.086, lowest 82%, α -0.38
1800 K: E +9.7, F +2.0, S 0.050, C 0.105, lowest 70%, α -0.40

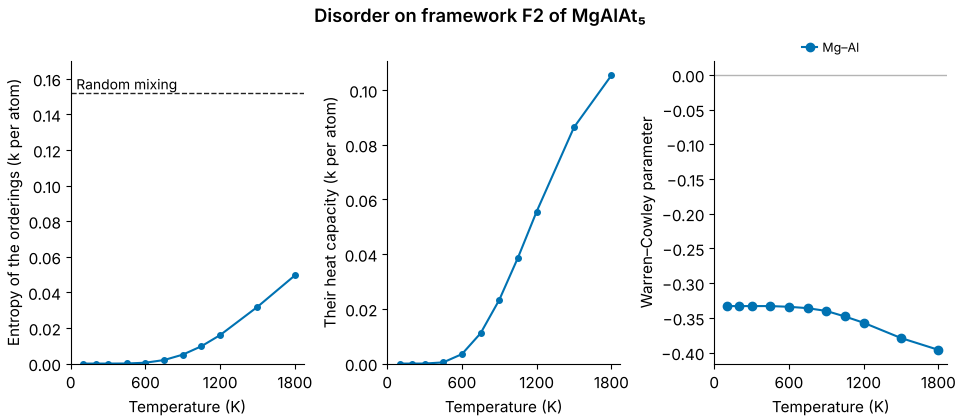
The orderings of framework F2 in equilibrium, without vibrations. Their entropy is 0.000 k per atom at 300 K and 0.005 at 900 K, against 0.152 for random mixing. A negative Warren–Cowley parameter means that unlike neighbours are commoner than by chance.

The lowest ordering of F2:
P1; a 7.864, b 11.015, c 15.025, α 73.0, β 89.9, γ 89.9
Mg 0.046 0.340 0.533
Mg 0.450 0.340 0.034
Mg 0.950 0.702 0.454
Mg 0.548 0.700 0.955
Al 0.177 0.179 0.355
Al 0.318 0.179 0.855
Al 0.817 0.863 0.631
Al 0.679 0.863 0.131
At 0.746 0.482 0.555
At 0.753 0.480 0.055
At 0.252 0.562 0.433
At 0.247 0.561 0.933
At 0.176 0.961 0.316
At 0.151 0.360 0.729
At 0.329 0.157 0.520
At 0.167 0.157 0.020
At 0.868 0.270 0.370
At 0.627 0.271 0.869
At 0.321 0.961 0.815
At 0.345 0.359 0.229
At 0.821 0.080 0.672
At 0.677 0.080 0.172
At 0.667 0.885 0.466
At 0.831 0.886 0.967
At 0.127 0.771 0.618
At 0.371 0.770 0.118
At 0.848 0.683 0.258
At 0.648 0.684 0.758
Mg has 5 At at 2.90–3.13 Å; Al has 4 At at 2.64–2.69 Å.
Volume 44.44 Å³/atom. Energy +4.0 meV/atom.

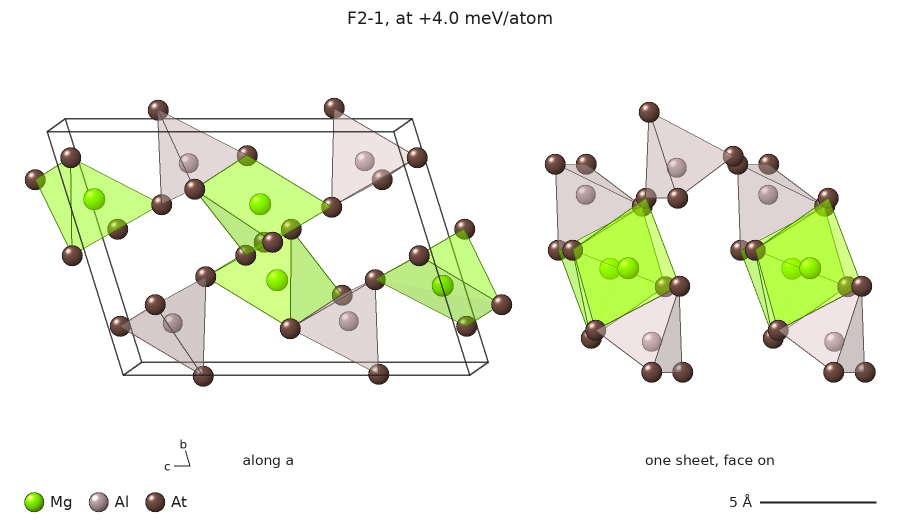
F2-1, at +4.0 meV/atom, seen along a (left) and as one sheet, face on (right), with its conventional cell outlined. Polyhedra are drawn round Mg and Al.

The special quasirandom structure of F2, relaxed:
P1; a 7.597, b 11.024, c 15.238, α 74.0, β 87.6, γ 88.5
Mg 0.017 0.312 0.526
Mg 0.550 0.727 0.945
Mg 0.137 0.145 0.354
Mg 0.848 0.885 0.638
Al 0.416 0.364 0.029
Al 0.004 0.713 0.468
Al 0.327 0.185 0.854
Al 0.673 0.853 0.140
At 0.777 0.516 0.558
At 0.717 0.474 0.061
At 0.243 0.543 0.424
At 0.233 0.561 0.927
At 0.182 0.904 0.323
At 0.212 0.367 0.718
At 0.327 0.153 0.510
At 0.157 0.174 0.016
At 0.820 0.275 0.372
At 0.632 0.267 0.898
At 0.334 0.965 0.814
At 0.275 0.357 0.200
At 0.822 0.117 0.680
At 0.666 0.068 0.180
At 0.713 0.881 0.465
At 0.852 0.879 0.977
At 0.182 0.759 0.610
At 0.353 0.780 0.105
At 0.805 0.665 0.265
At 0.703 0.680 0.777
Mg has 4 or 6 At at 2.81–3.53 Å; Al has 4 or 5 At at 2.61–2.96 Å.
Volume 43.76 Å³/atom. Energy +43.5 meV/atom.

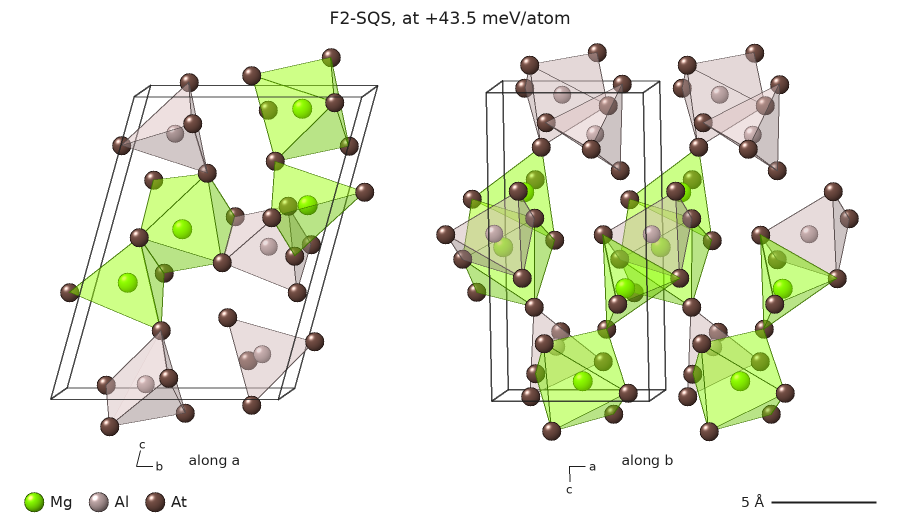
F2-SQS, at +43.5 meV/atom, seen along a (left) and along b (right), with its conventional cell outlined. Polyhedra are drawn round Mg and Al.

## Framework F3

Framework F3 was taken from state S7. In its cell of 28 atoms, Mg and Al share sites, which gives 70 arrangements. With the shared sites taken as alike it has space group C2/c, and 4 symmetry operations map the cell on itself. Symmetry leaves 22 distinct ones, and all were relaxed. In 1 the atoms left the framework as they relaxed.

At 300 K, kT = 0.02585 eV. For F3, the 10 largest terms g exp(−ΔE/kT), with ΔE in eV for the cell of 28 atoms above its lowest ordering, and g the number of arrangements that an ordering stands for:
1 × exp(−0.0000/0.02585) = 1
4 × exp(−0.3509/0.02585) = 5.091e-06
2 × exp(−0.6471/0.02585) = 2.698e-11
2 × exp(−0.7867/0.02585) = 1.214e-13
4 × exp(−0.8220/0.02585) = 6.211e-14
4 × exp(−0.8284/0.02585) = 4.846e-14
4 × exp(−0.9140/0.02585) = 1.768e-15
4 × exp(−1.0821/0.02585) = 2.65e-18
4 × exp(−1.2453/0.02585) = 4.813e-21
4 × exp(−1.2618/0.02585) = 2.535e-21
The other 12 orderings add 0.
Z = 1, so F = −kT ln Z = 0.0000 eV for the cell, or 0.00 meV/atom. The mean ΔE is 0.0000 eV, so S = ln Z + ⟨ΔE⟩/kT = 0.000 + 0.000 = 0.000 k for the cell, against ln 70 = 4.248 k for a random arrangement.

At 900 K, kT = 0.07756 eV. For F3, the 10 largest terms g exp(−ΔE/kT), with ΔE in eV for the cell of 28 atoms above its lowest ordering, and g the number of arrangements that an ordering stands for:
1 × exp(−0.0000/0.07756) = 1
4 × exp(−0.3509/0.07756) = 0.04335
2 × exp(−0.6471/0.07756) = 0.0004761
4 × exp(−0.8220/0.07756) = 9.979e-05
4 × exp(−0.8284/0.07756) = 9.187e-05
2 × exp(−0.7867/0.07756) = 7.861e-05
4 × exp(−0.9140/0.07756) = 3.047e-05
4 × exp(−1.0821/0.07756) = 3.487e-06
4 × exp(−1.2453/0.07756) = 4.254e-07
4 × exp(−1.2618/0.07756) = 3.436e-07
The other 12 orderings add 3.756e-07.
Z = 1.044, so F = −kT ln Z = -0.0033 eV for the cell, or -0.12 meV/atom. The mean ΔE is 0.0151 eV, so S = ln Z + ⟨ΔE⟩/kT = 0.043 + 0.195 = 0.238 k for the cell, against ln 70 = 4.248 k for a random arrangement.

For F3 against temperature: the mean energy and the free energy of the arrangements (meV/atom above the lowest state, without vibrations), their entropy and heat capacity (k per atom), the lowest ordering's share, and the Warren–Cowley parameters of nearest shared sites (Mg-Al), which are negative where unlike neighbours are commoner than by chance. Where the atoms' sizes differ much, that shell can miss the longer bonds, and since the parameters are normalised by the overall composition they can then pass their usual bounds. An ordering's symmetry copies count as arrangements here. A random arrangement's entropy is 0.152 k per atom.
100 K: E +4.6, F +4.6, S 0.000, C 0.000, lowest 100%, α -0.33
200 K: E +4.6, F +4.6, S 0.000, C 0.000, lowest 100%, α -0.33
300 K: E +4.6, F +4.6, S 0.000, C 0.000, lowest 100%, α -0.33
450 K: E +4.6, F +4.6, S 0.000, C 0.001, lowest 100%, α -0.33
600 K: E +4.7, F +4.6, S 0.001, C 0.007, lowest 100%, α -0.34
750 K: E +4.8, F +4.6, S 0.004, C 0.018, lowest 98%, α -0.34
900 K: E +5.1, F +4.5, S 0.009, C 0.031, lowest 96%, α -0.35
1050 K: E +5.6, F +4.3, S 0.014, C 0.044, lowest 92%, α -0.36
1200 K: E +6.3, F +4.1, S 0.021, C 0.055, lowest 88%, α -0.37
1500 K: E +7.9, F +3.4, S 0.035, C 0.073, lowest 77%, α -0.41
1800 K: E +10.0, F +2.3, S 0.050, C 0.084, lowest 66%, α -0.43

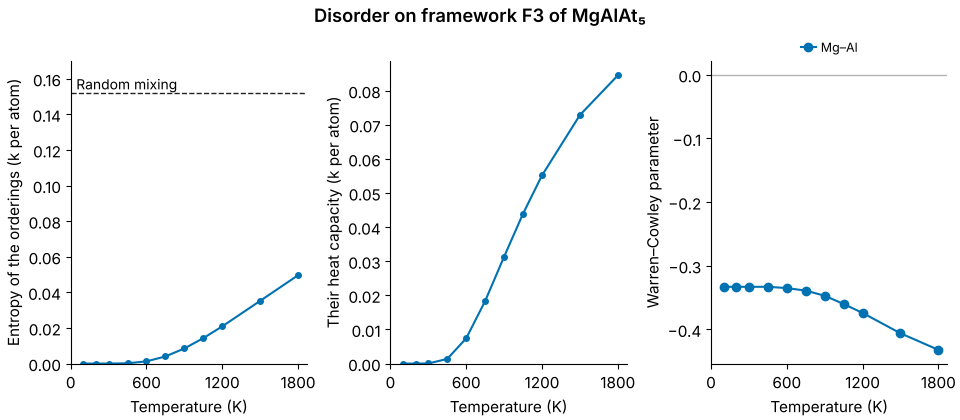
The orderings of framework F3 in equilibrium, without vibrations. Their entropy is 0.000 k per atom at 300 K and 0.009 at 900 K, against 0.152 for random mixing. A negative Warren–Cowley parameter means that unlike neighbours are commoner than by chance.

The lowest ordering of F3:
P1; a 11.182, b 11.191, c 12.637, α 105.7, β 103.3, γ 115.7
Mg 0.549 0.739 0.063
Mg 0.452 0.763 0.437
Mg 0.675 0.486 0.937
Mg 0.325 0.014 0.563
Al 0.583 0.540 0.549
Al 0.417 0.961 0.952
Al 0.991 0.034 0.451
Al 0.009 0.466 0.049
At 0.426 0.428 0.999
At 0.572 0.073 0.500
At 0.719 0.791 0.330
At 0.998 0.222 0.018
At 0.665 0.818 0.670
At 0.634 0.058 0.159
At 0.101 0.025 0.659
At 0.850 0.502 0.169
At 0.796 0.519 0.517
At 0.540 0.111 0.830
At 0.148 0.995 0.330
At 0.899 0.473 0.841
At 0.461 0.389 0.670
At 0.205 0.982 0.983
At 0.001 0.278 0.483
At 0.281 0.709 0.170
At 0.367 0.441 0.341
At 0.335 0.683 0.831
At 0.795 0.795 0.999
At 0.205 0.704 0.499
Mg has 5 or 6 At at 2.90–3.48 Å (uncounted ones from 3.48); Al has 4 At at 2.60–2.73 Å.
Volume 44.90 Å³/atom. Energy +4.6 meV/atom.

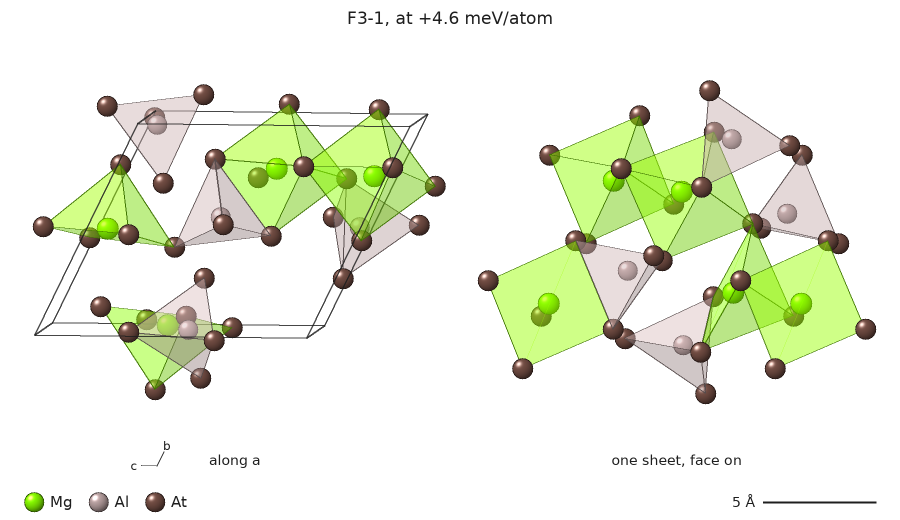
F3-1, at +4.6 meV/atom, seen along a (left) and as one sheet, face on (right), with its conventional cell outlined. Polyhedra are drawn round Mg and Al.

The special quasirandom structure of F3, relaxed:
P1; a 11.128, b 11.421, c 12.473, α 104.9, β 101.4, γ 117.6
Mg 0.532 0.753 0.061
Mg 0.010 0.058 0.477
Mg 0.006 0.457 0.033
Mg 0.401 0.950 0.949
Al 0.728 0.553 0.997
Al 0.321 0.985 0.569
Al 0.468 0.757 0.418
Al 0.557 0.526 0.530
At 0.453 0.424 0.986
At 0.569 0.054 0.494
At 0.443 0.388 0.656
At 0.212 0.002 0.028
At 0.179 0.989 0.356
At 0.852 0.494 0.841
At 0.347 0.448 0.324
At 0.308 0.653 0.836
At 0.991 0.294 0.505
At 0.301 0.717 0.183
At 0.646 0.806 0.647
At 0.655 0.064 0.153
At 0.699 0.791 0.331
At 0.011 0.215 0.967
At 0.766 0.499 0.490
At 0.525 0.095 0.799
At 0.114 0.986 0.666
At 0.854 0.518 0.184
At 0.808 0.820 0.023
At 0.222 0.698 0.494
Mg has 4 or 6 At at 2.71–3.32 Å; Al has 4 to 6 At at 2.60–2.93 Å.
Volume 45.02 Å³/atom. Energy +73.7 meV/atom.

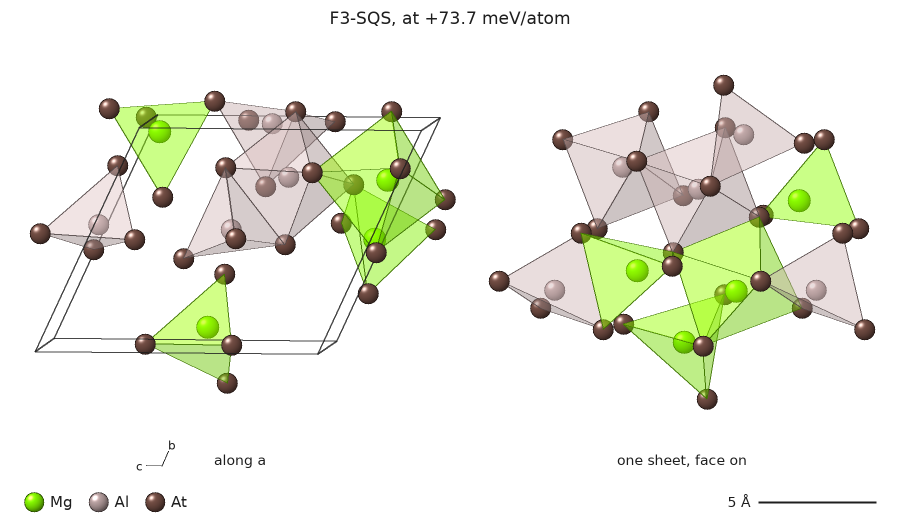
F3-SQS, at +73.7 meV/atom, seen along a (left) and as one sheet, face on (right), with its conventional cell outlined. Polyhedra are drawn round Mg and Al.

## Competing phases

63 phases of these elements were relaxed in the same potential. They are known or predicted structures, some with an element swapped. The lowest mixture of them with the composition MgAlAt5, by shares of the atoms, with formation energies in eV per atom:
0.2143 of MgAt2 (R-3m), -0.8937
0.7857 of MgAl2At8 (Cc), -0.5577
The mixture's formation energy is -0.6297 and that of the lowest state of MgAlAt5 is -0.6130 eV per atom, so the crystal lies 16.7 meV/atom above the mixture at 0 K, without zero-point energy. At 0 K in this potential, MgAlAt5 is unstable against decomposition into MgAt2 and MgAl2At8. A competing phase that the list lacks would raise that height.

Other phases, with the space group that each started in, its formation energy in eV per atom and its height in meV per atom above that mixture's plane, which isn't unique, as the mixture has fewer phases than elements:
Al (Fm-3m) 0.000, 0
MgAt2 (P-3m1) -0.892, +2
Al (P63/mmc) 0.024, +24
MgAt2 (Pnma) -0.851, +43
Al (P63/mmc) 0.048, +48
Al (Im-3m) 0.112, +112
AlAt4 (P-1) -0.318, +142
MgAl8 (I4/mmm) 0.021, +191
MgAl7 (Fm-3m) 0.020, +211
Mg3Al13 (Amm2) 0.025, +312
MgAl5 (P-6m2) 0.067, +322
MgAl5 (Amm2) 0.068, +323
MgAl5 (Cm) 0.070, +324
MgAl4 (I4/m) 0.032, +338
Mg2Al7 (P-31m) 0.029, +369
MgAl3 (Pm-3m) 0.022, +404
MgAl3 (I4/mmm) 0.028, +410
MgAl3 (P63/mmc) 0.064, +446
Mg3Al8 (C2/m) 0.032, +449
MgAl2 (P63/mmc) 0.007, +517
MgAl2 (Fd-3m) 0.015, +525
MgAl2 (I41/amd) 0.021, +531
Mg7Al13 (P-3m1) 0.035, +570
At (Cmce) 0.000, +576
Mg5Al9 (R-3m) 0.046, +592
Mg23Al30 (R-3) -0.013, +651
Mg6Al7 (R-3m) -0.001, +705
Mg13Al16 (I-43m) 0.029, +715
MgAl (P4/mmm) 0.005, +770
Mg13Al14 (C2/m) 0.040, +776
MgAl (I41/a) 0.021, +786
MgAl (Pmma) 0.027, +792
Mg13Al14 (Im-3m) 0.082, +818
Mg16Al13 (Cm) -0.016, +828
Mg16Al13 (R3m) -0.008, +836
Mg16Al13 (I-43m) -0.001, +843
Mg17Al12 (I-43m) -0.021, +876
Mg4Al3 (P6/mmm) 0.017, +891
Mg3Al2 (P4132) -0.026, +892
Mg18Al11 (Cm) -0.014, +936
Mg2Al (P-62m) -0.007, +1012
Mg2Al (P-62m) -0.007, +1013
Mg7Al3 (C2/m) 0.004, +1074
Mg5Al2 (Ibam) 0.008, +1101
Mg8Al3 (P-1) 0.008, +1120
Mg3Al (P63/mmc) -0.006, +1142
Mg3Al (R-3m) -0.004, +1143
Mg3Al (Pm-3m) -0.003, +1144
Mg4Al (Immm) 0.019, +1243
Mg5Al (Cm) 0.017, +1291
Mg7Al (P-6m2) 0.011, +1350
Mg8Al (I4/mmm) 0.007, +1367
Mg15Al (P-6m2) 0.006, +1440
Mg (P63/mmc) 0.000, +1530
Mg (P63/mmc) 0.003, +1532
Mg (Im-3m) 0.011, +1540
Mg (I4/mmm) 0.011, +1541

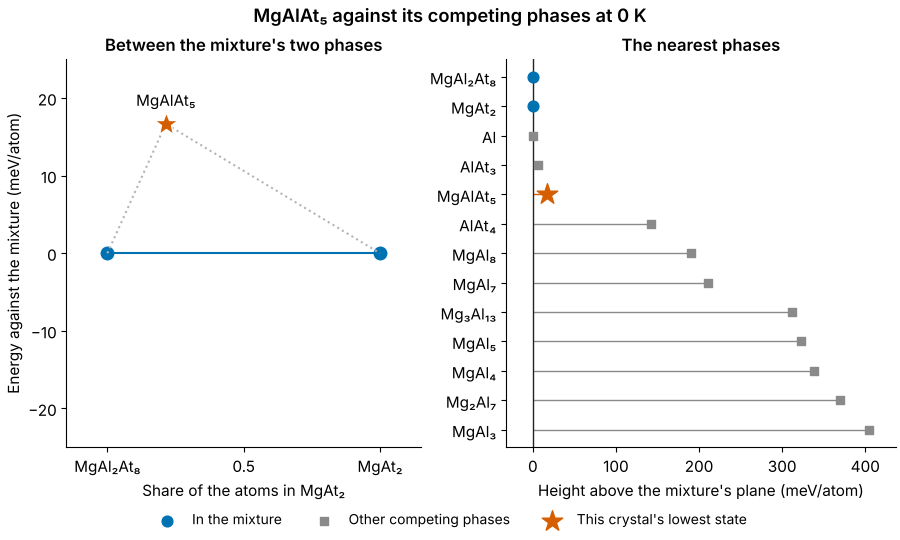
At 0 K the lowest state of MgAlAt5 lies 16.7 meV/atom above the lowest mixture of the competing phases that were tried, which by shares of the atoms is 79% MgAl2At8 and 21% MgAt2. On the right, the lowest form of each nearby phase is set against a plane through the mixture's energies. With fewer phases than elements that plane isn't unique, so the other phases' heights depend on its choice.

## The polymorphs against temperature

A polymorph is one ordered structure, or one framework with all its orderings, and states of nearly the same structure count as one. Its free energy is its static energy, with the free energy of its own orderings if it has any, plus harmonic vibrations, which for a framework are interpolated between those of up to three orderings. The symmetry copies of a framework's lowest ordering don't count as entropy in it. Polymorphs don't mix: at each temperature the crystal takes the one of lowest free energy. The harmonic estimate flatters floppy frameworks, above all when hot, and knows nothing of melting. Orderings are worked out for only a few frameworks at most, so any other polymorph has no entropy of mixing, and its free energy is an upper bound.

The polymorphs in order of free energy at 300 K, with the space group (at a tolerance of its own, so it can differ from the other tables') and the volume in Å³/atom of the lowest state, and the energy in meV per atom above the products: static, and then the free energy at 100, 300, 600 and 900 K:
F1, P1, 44.08: +16.9; +16.1, +14.5, +48.9, +87.5 (orderings of one framework)
S10, P1, 44.65: +21.2; +18.8, +14.7, +45.1, +79.9 (soft modes, so its free energy is rough)
S1, P1, 42.35: +16.7; +15.7, +15.2, +50.9, +90.9
S8, P1, 44.92: +20.7; +18.7, +15.2, +46.7, +82.5
S3, P1, 42.46: +17.1; +16.0, +15.3, +50.6, +90.3
S5, P1, 42.59: +17.8; +16.6, +15.8, +50.8, +90.2
S4, P1, 42.41: +17.6; +16.6, +16.1, +51.7, +91.7
S16, P1, 45.35: +21.6; +19.8, +16.5, +48.2, +84.3 (its lowest state is S14)
S11, P1, 44.77: +21.4; +19.8, +17.0, +49.6, +86.6
F3, Cc, 44.90: +21.3; +19.7, +17.1, +49.8, +86.9 (orderings of one framework)
F2, P1, 44.44: +20.7; +19.5, +17.7, +51.6, +90.0 (orderings of one framework)
S108, P1, 47.97: +26.7; +23.4, +17.7, +45.7, +78.1 (soft modes, so its free energy is rough)
S22, P1, 46.50: +22.4; +20.4, +17.9, +50.4, +87.4
S99, P-1, 45.07: +26.1; +23.2, +18.0, +46.8, +80.0 (soft modes, so its free energy is rough)
S48, P1, 43.85: +23.3; +21.1, +18.1, +50.0, +86.2 (its lowest state is S41)
S12, P1, 44.15: +21.6; +19.9, +18.2, +51.2, +88.3
S79, P1, 47.13: +24.9; +22.2, +18.3, +48.8, +83.7 (soft modes, so its free energy is rough)
S86, P1, 48.59: +25.2; +22.6, +18.6, +48.9, +83.7 (soft modes, so its free energy is rough)
S85, P1, 46.67: +25.2; +23.0, +18.9, +49.5, +84.5
S9, P1, 41.94: +20.8; +19.7, +19.1, +51.9, +89.0 (vibrations borrowed from the most alike state)
S107, P1, 49.99: +26.6; +24.0, +19.6, +49.6, +84.0 (soft modes, so its free energy is rough)
S116, P1, 43.93: +27.2; +24.7, +20.6, +51.0, +85.8 (soft modes, so its free energy is rough)
S13, P1, 41.96: +21.6; +20.9, +20.8, +57.0, +97.7
S139, P1, 45.99: +28.5; +26.0, +21.1, +50.5, +84.4 (soft modes, so its free energy is rough)

Would MgAlAt5 split into other compounds? At each temperature in K, its lowest polymorph, that polymorph's free energy in meV per atom above the products', so that it splits where this is positive, and the reaction:
0 (static): S1, +16.7; 2 MgAlAt5 → MgAt2 + MgAl2At8
100: S1, +15.7; 2 MgAlAt5 → MgAl2At8 + MgAt2
200: F1, +15.2; 2 MgAlAt5 → MgAl2At8 + MgAt2
300: F1, +14.5; 2 MgAlAt5 → MgAl2At8 + MgAt2

The products are the lowest mixture of the competing phases at each temperature, as ordered harmonic solids or ideal gases at 1 bar. There are no liquids, so a temperature at which a gas appears is rough. They form no solid solutions, which flatters a hot crystal. Nothing here says how fast it would split. Among the products at 0 K, MgAt2 and MgAl2At8 came from a known structure with an element swapped.

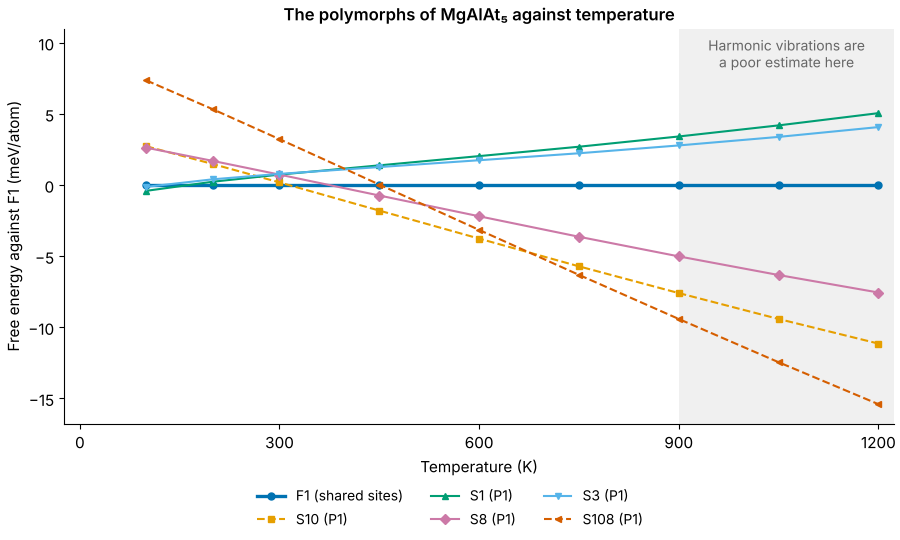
The free energies of the 6 polymorphs that come nearest to the lowest at some temperature up to 900 K, each with harmonic vibrations and any orderings of its own. The lowest is S1 at 100 K, F1 from 200 to 300 K, S10 from 450 to 600 K and S108 from 750 to 900 K. The next is S10 at 300 K, 0.2 meV/atom higher, and S10 at 900 K, 1.8 meV/atom higher. Dashed lines are rough: S10 and S108 owe much to soft modes, where the harmonic estimate is poor.

